# The search for the structures of MgCu2Se3O8

The nominal charges in MgCu2Se3O8 are Mg +2, Cu +1, Se +4 and O -2. A search relaxed 35924 starts, in cells of up to 56 atoms, and found 3621 distinct states, numbered from the lowest. These energies come from a learned interatomic potential, not from DFT, and are for static structures at zero pressure. They are in meV per atom above the lowest state. A structure is given by its space group, its conventional cell in Å and degrees, and one atom of each site, with its Wyckoff position and fractional coordinates. Wave vectors and meshes refer to the primitive cell that was calculated, which isn't always the one printed. An atom's neighbours are those within 1.2 times the distance of its nearest, with each distance scaled by the two atoms' covalent radii, and any within the sum of those radii.

## The course of the search

Of the states, 33 lie within 5 meV/atom of the lowest, 89 within 10, 498 within 25, 1873 within 50 and 3272 within 100. After the first search, 3 more lineages each began from starts of their own, and then all were merged. Before the merger the first search ended at 0.0 meV/atom, and the others at +16.0, +14.7 and +0.1. No start reached the lowest state directly: it came from changing or reordering another. Within 50 meV/atom of it, starts reached 1873 states, 1446 of them only once and 120 twice. By the Chao1 estimate about 8634 more in that range were missed.

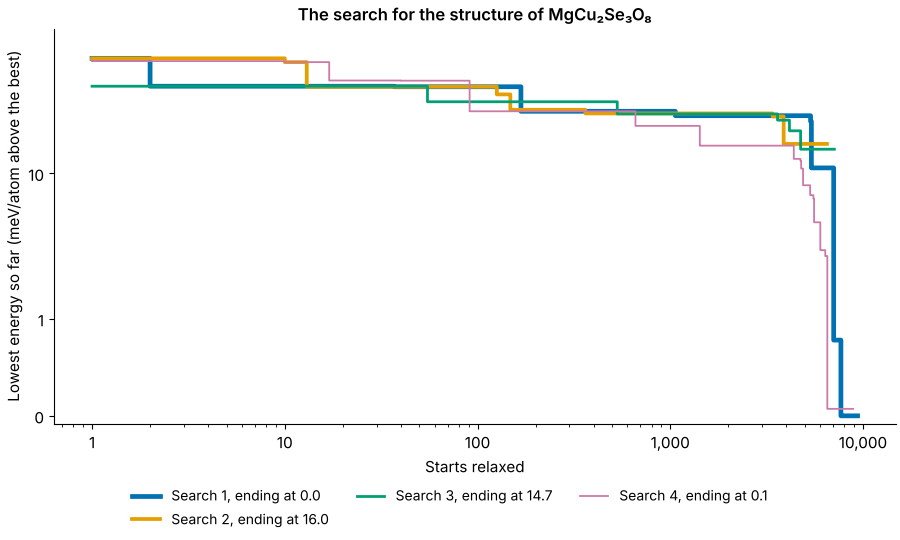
The lowest energy against the number of starts in 4 independent searches, which ended at 0.0, 16.0, 14.7 and 0.1 meV/atom above the lowest state. They were then merged, and 3,960 more starts, not shown, found nothing lower. The energy axis is linear up to 1 meV/atom and logarithmic above.

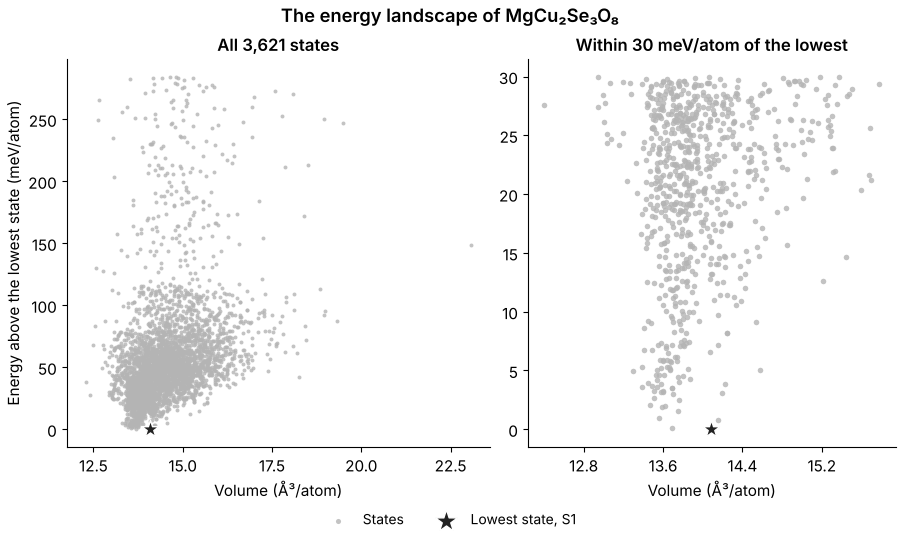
The energy and volume of the 3,621 states that the search relaxed fully, of which 762 lie within 30 meV/atom of the lowest. The lowest, S1, has space group P-1 and 14.09 Å³/atom. Only the lower starts were followed to the end, so high states are under-counted.

## The low-lying structures

S1, with 56 atoms in the cell that was calculated:
P-1; a 8.234, b 8.441, c 11.583, α 99.5, β 95.8, γ 91.9
Mg 2i 0.905 0.777 0.102
Mg 2i 0.403 0.278 0.593
Cu 2i 0.817 0.998 0.332
Cu 2i 0.190 0.317 0.343
Cu 2i 0.325 0.496 0.839
Cu 2i 0.702 0.813 0.857
Se 2i 0.917 0.181 0.144
Se 2i 0.260 0.921 0.406
Se 2i 0.981 0.654 0.370
Se 2i 0.427 0.680 0.657
Se 2i 0.756 0.441 0.901
Se 2i 0.505 0.147 0.880
O 2i 0.867 0.708 0.257
O 2i 0.695 0.961 0.461
O 2i 0.980 0.323 0.261
O 2i 0.352 0.754 0.418
O 2i 0.938 0.144 0.562
O 2i 0.406 0.319 0.419
O 2i 0.944 0.010 0.202
O 2i 0.161 0.362 0.542
O 2i 0.455 0.162 0.742
O 2i 0.178 0.472 0.959
O 2i 0.488 0.807 0.783
O 2i 0.854 0.272 0.876
O 2i 0.431 0.639 0.061
O 2i 0.918 0.824 0.935
O 2i 0.446 0.499 0.704
O 2i 0.667 0.846 0.058
Mg has 6 O at 2.03–2.20 Å; Cu has 2 O at 1.88–1.97 Å; Se has 3 O at 1.63–1.86 Å.
Volume 14.09 Å³/atom. Energy 0.0 meV/atom.
By those neighbours, no two Mg share an anion; no two Cu share an anion; the Se polyhedra share corners with one another and form isolated groups. All the bonds between cations and anions together form a three-dimensional network.

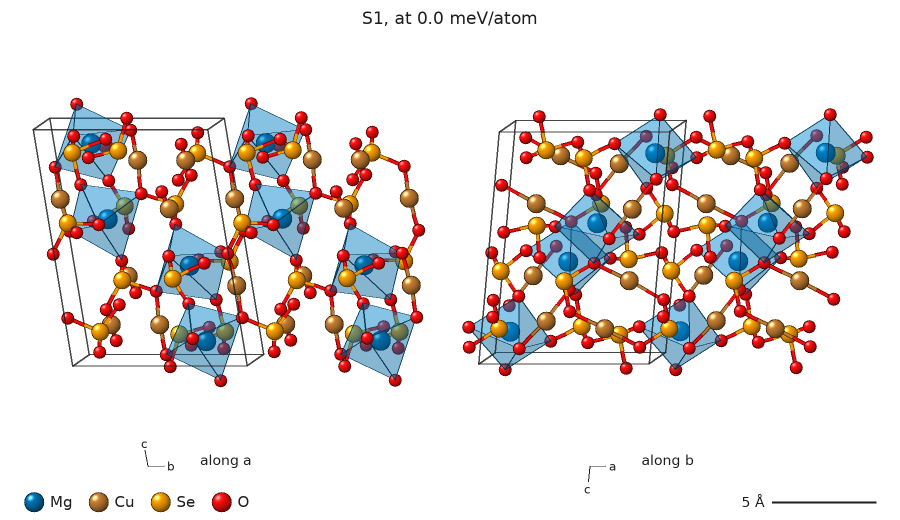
S1, at 0.0 meV/atom, seen along a (left) and along b (right), with its conventional cell outlined. Polyhedra are drawn round Mg.

S2, with 56 atoms in the cell that was calculated:
P-1; a 6.892, b 9.229, c 12.091, α 92.5, β 90.8, γ 93.8
Mg 1d 0.500 0.000 0.000
Mg 1f 0.500 0.000 0.500
Mg 1c 0.000 0.500 0.000
Mg 1g 0.000 0.500 0.500
Cu 2i 0.996 0.193 0.326
Cu 2i 0.805 0.273 0.147
Cu 2i 0.737 0.832 0.844
Cu 2i 0.648 0.320 0.373
Se 2i 0.573 0.642 0.362
Se 2i 0.434 0.351 0.899
Se 2i 0.072 0.843 0.125
Se 2i 0.928 0.171 0.610
Se 2i 0.819 0.533 0.749
Se 2i 0.636 0.004 0.254
O 2i 0.350 0.352 0.214
O 2i 0.120 0.985 0.726
O 2i 0.719 0.550 0.035
O 2i 0.617 0.112 0.143
O 2i 0.222 0.963 0.439
O 2i 0.276 0.477 0.587
O 2i 0.611 0.814 0.054
O 2i 0.858 0.297 0.952
O 2i 0.151 0.681 0.445
O 2i 0.380 0.204 0.567
O 2i 0.087 0.384 0.364
O 2i 0.999 0.574 0.844
O 2i 0.234 0.978 0.087
O 2i 0.432 0.883 0.640
O 2i 0.188 0.802 0.252
O 2i 0.296 0.319 0.763
Mg has 6 O at 2.03–2.23 Å; Cu has 2 O at 1.86–1.95 Å; Se has 3 O at 1.64–1.88 Å.
Volume 13.69 Å³/atom. Energy +0.1 meV/atom.
By those neighbours, no two Mg share an anion; no two Cu share an anion; the Se polyhedra share corners with one another and form isolated groups. All the bonds between cations and anions together form a three-dimensional network.

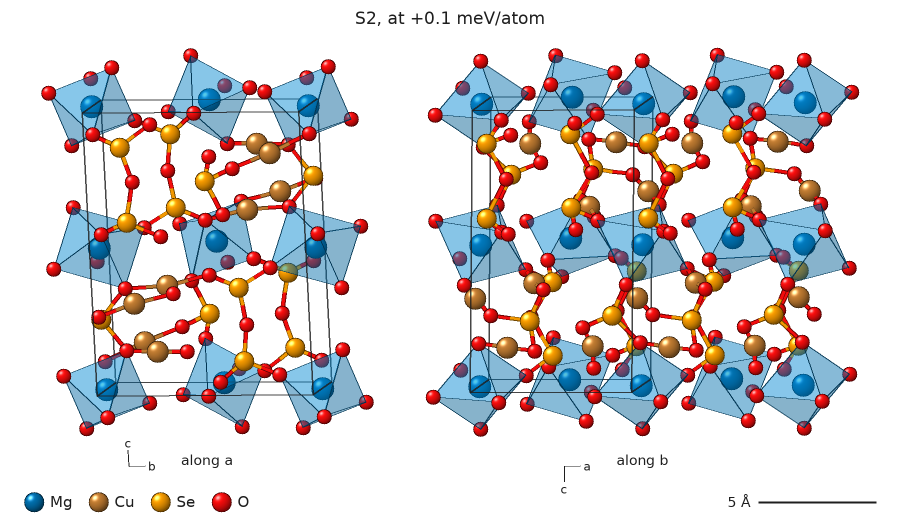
S2, at +0.1 meV/atom, seen along a (left) and along b (right), with its conventional cell outlined. Polyhedra are drawn round Mg.

S3, with 28 atoms in the cell that was calculated:
P-1; a 7.372, b 8.232, c 8.410, α 65.2, β 64.6, γ 63.6
Mg 2i 0.995 0.812 0.319
Cu 2i 0.851 0.485 0.338
Cu 2i 0.453 0.849 0.033
Se 2i 0.928 0.771 0.969
Se 2i 0.340 0.849 0.475
Se 2i 0.630 0.612 0.729
O 2i 0.840 0.662 0.566
O 2i 0.856 0.226 0.491
O 2i 0.744 0.714 0.955
O 2i 0.253 0.949 0.639
O 2i 0.505 0.378 0.417
O 2i 0.159 0.987 0.105
O 2i 0.851 0.740 0.200
O 2i 0.283 0.621 0.196
Mg has 6 O at 2.04–2.16 Å; Cu has 2 O at 1.88–1.96 Å; Se has 3 O at 1.64–1.84 Å.
Volume 14.15 Å³/atom. Energy +0.8 meV/atom.
By those neighbours, no two Mg share an anion; no two Cu share an anion; the Se polyhedra share corners with one another and form isolated groups. All the bonds between cations and anions together form a three-dimensional network.

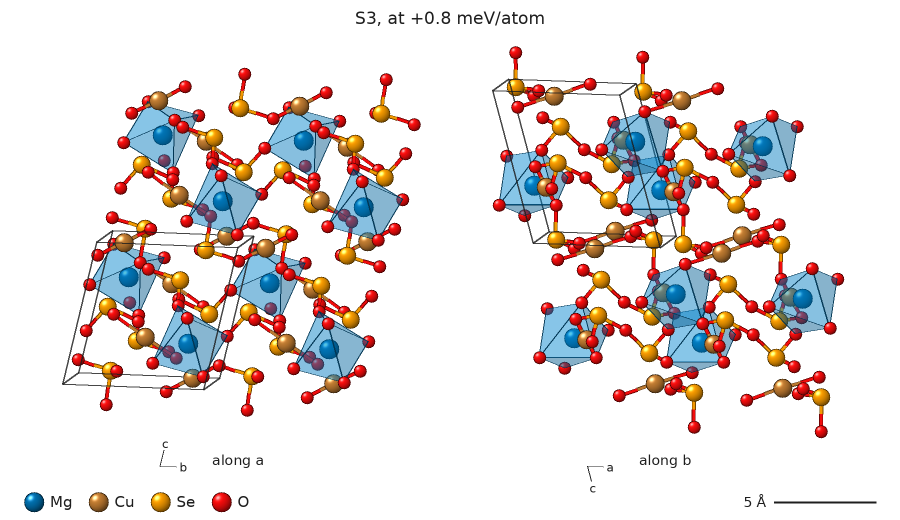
S3, at +0.8 meV/atom, seen along a (left) and along b (right), with its conventional cell outlined. Polyhedra are drawn round Mg.

S4, with 56 atoms in the cell that was calculated:
P1; a 6.854, b 9.133, c 12.150, α 91.4, β 90.2, γ 92.8
Mg 0.721 0.006 0.258
Mg 0.766 0.003 0.753
Mg 0.251 0.497 0.254
Mg 0.252 0.522 0.753
Cu 0.142 0.839 0.629
Cu 0.055 0.280 0.902
Cu 0.576 0.681 0.373
Cu 0.245 0.195 0.081
Cu 0.893 0.320 0.132
Cu 0.078 0.826 0.371
Cu 0.782 0.721 0.570
Cu 0.522 0.178 0.908
Se 0.684 0.352 0.652
Se 0.816 0.641 0.122
Se 0.174 0.155 0.374
Se 0.328 0.855 0.884
Se 0.313 0.828 0.146
Se 0.676 0.352 0.388
Se 0.815 0.655 0.863
Se 0.189 0.171 0.633
Se 0.427 0.474 0.003
Se 0.580 0.988 0.506
Se 0.881 0.008 0.013
Se 0.126 0.532 0.503
O 0.884 0.551 0.518
O 0.124 0.018 0.035
O 0.340 0.950 0.508
O 0.604 0.363 0.968
O 0.517 0.475 0.341
O 0.445 0.968 0.199
O 0.049 0.029 0.681
O 0.962 0.549 0.796
O 0.519 0.454 0.709
O 0.495 0.985 0.844
O 0.010 0.022 0.329
O 0.969 0.521 0.176
O 0.607 0.198 0.321
O 0.405 0.679 0.199
O 0.108 0.315 0.700
O 0.873 0.821 0.819
O 0.216 0.639 0.609
O 0.333 0.387 0.116
O 0.653 0.883 0.396
O 0.868 0.119 0.901
O 0.395 0.710 0.814
O 0.637 0.186 0.702
O 0.857 0.796 0.193
O 0.107 0.303 0.309
O 0.054 0.194 0.505
O 0.952 0.679 0.999
O 0.553 0.321 0.516
O 0.443 0.816 0.013
O 0.170 0.634 0.388
O 0.253 0.430 0.906
O 0.661 0.889 0.615
O 0.806 0.119 0.118
Mg has 6 O at 2.03–2.29 Å; Cu has 2 or 3 O at 1.83–2.23 Å; Se has 3 O at 1.63–1.90 Å.
Volume 13.56 Å³/atom. Energy +1.0 meV/atom.
By those neighbours, no two Mg share an anion; no two Cu share an anion; the Se polyhedra share corners with one another and form isolated groups. All the bonds between cations and anions together form a three-dimensional network.

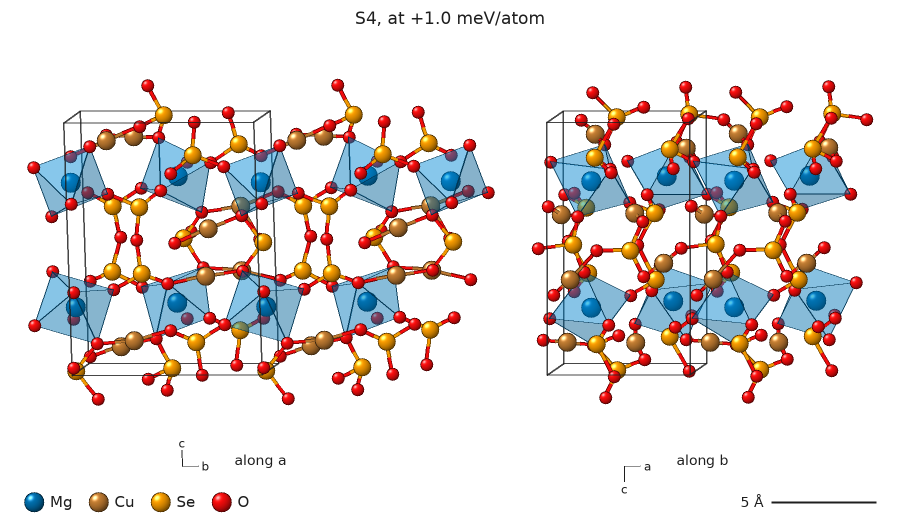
S4, at +1.0 meV/atom, seen along a (left) and along b (right), with its conventional cell outlined. Polyhedra are drawn round Mg.

S5, with 56 atoms in the cell that was calculated:
P1; a 6.914, b 9.207, c 12.110, α 91.0, β 90.7, γ 92.4
Mg 0.723 0.995 0.251
Mg 0.792 0.995 0.749
Mg 0.272 0.482 0.254
Mg 0.255 0.513 0.755
Cu 0.446 0.189 0.644
Cu 0.610 0.688 0.871
Cu 0.221 0.199 0.437
Cu 0.990 0.832 0.103
Cu 0.459 0.721 0.102
Cu 0.711 0.280 0.439
Cu 0.937 0.318 0.633
Cu 0.260 0.812 0.926
Se 0.840 0.653 0.620
Se 0.697 0.341 0.142
Se 0.322 0.823 0.366
Se 0.193 0.180 0.867
Se 0.181 0.146 0.131
Se 0.835 0.650 0.352
Se 0.691 0.368 0.883
Se 0.340 0.857 0.630
Se 0.083 0.535 0.006
Se 0.888 0.003 0.500
Se 0.625 0.994 0.992
Se 0.401 0.487 0.512
O 0.636 0.455 0.494
O 0.384 0.986 0.970
O 0.128 0.020 0.481
O 0.913 0.648 0.046
O 0.009 0.562 0.295
O 0.808 0.106 0.394
O 0.505 0.987 0.676
O 0.536 0.489 0.832
O 0.992 0.526 0.666
O 0.057 0.043 0.816
O 0.642 0.881 0.102
O 0.559 0.450 0.210
O 0.863 0.819 0.307
O 0.128 0.290 0.204
O 0.399 0.709 0.699
O 0.648 0.217 0.809
O 0.350 0.381 0.623
O 0.265 0.570 0.099
O 0.449 0.958 0.310
O 0.698 0.886 0.886
O 0.104 0.328 0.809
O 0.912 0.805 0.687
O 0.629 0.178 0.184
O 0.416 0.674 0.313
O 0.457 0.819 0.502
O 0.560 0.325 0.006
O 0.961 0.685 0.492
O 0.071 0.199 0.000
O 0.301 0.387 0.405
O 0.171 0.622 0.892
O 0.859 0.117 0.611
O 0.005 0.023 0.166
Mg has 6 O at 2.01–2.42 Å; Cu has 2 O at 1.83–1.97 Å; Se has 3 O at 1.63–1.91 Å.
Volume 13.75 Å³/atom. Energy +1.5 meV/atom.
By those neighbours, no two Mg share an anion; no two Cu share an anion; the Se polyhedra share corners with one another and form isolated groups. All the bonds between cations and anions together form a three-dimensional network.

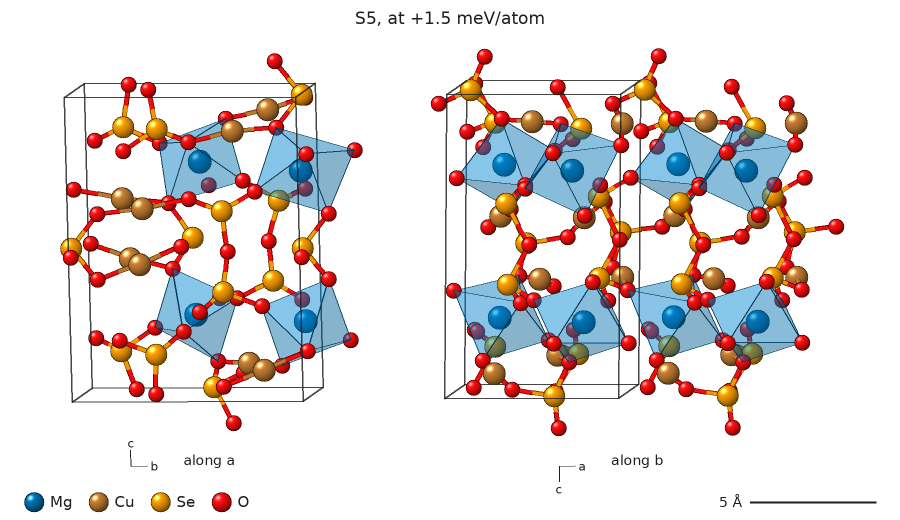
S5, at +1.5 meV/atom, seen along a (left) and along b (right), with its conventional cell outlined. Polyhedra are drawn round Mg.

S6, with 56 atoms in the cell that was calculated:
P1; a 6.893, b 9.148, c 12.104, α 92.1, β 90.9, γ 93.9
Mg 0.764 0.004 0.247
Mg 0.773 0.002 0.744
Mg 0.263 0.502 0.249
Mg 0.261 0.506 0.747
Cu 0.407 0.174 0.630
Cu 0.268 0.814 0.921
Cu 0.062 0.277 0.397
Cu 0.999 0.834 0.092
Cu 0.461 0.731 0.099
Cu 0.531 0.169 0.406
Cu 0.926 0.324 0.621
Cu 0.616 0.686 0.872
Se 0.836 0.645 0.609
Se 0.699 0.357 0.144
Se 0.330 0.849 0.368
Se 0.193 0.176 0.857
Se 0.193 0.160 0.123
Se 0.826 0.650 0.349
Se 0.692 0.364 0.883
Se 0.327 0.841 0.630
Se 0.084 0.536 0.997
Se 0.922 0.011 0.501
Se 0.631 0.002 0.991
Se 0.436 0.464 0.504
O 0.612 0.354 0.469
O 0.388 0.992 0.973
O 0.163 0.041 0.510
O 0.912 0.649 0.032
O 0.980 0.551 0.284
O 0.874 0.117 0.389
O 0.483 0.981 0.676
O 0.540 0.483 0.829
O 0.991 0.529 0.661
O 0.049 0.038 0.808
O 0.651 0.891 0.102
O 0.546 0.455 0.210
O 0.869 0.815 0.301
O 0.121 0.301 0.196
O 0.407 0.698 0.693
O 0.646 0.208 0.812
O 0.340 0.375 0.615
O 0.262 0.579 0.093
O 0.493 0.983 0.330
O 0.695 0.890 0.884
O 0.107 0.325 0.805
O 0.881 0.801 0.679
O 0.654 0.189 0.188
O 0.403 0.706 0.295
O 0.444 0.808 0.498
O 0.560 0.327 0.007
O 0.966 0.683 0.484
O 0.074 0.196 0.995
O 0.264 0.424 0.404
O 0.178 0.621 0.884
O 0.845 0.120 0.607
O 0.033 0.023 0.163
Mg has 6 O at 2.03–2.27 Å; Cu has 2 O at 1.86–1.97 Å; Se has 3 O at 1.64–1.90 Å.
Volume 13.59 Å³/atom. Energy +1.9 meV/atom.
By those neighbours, no two Mg share an anion; no two Cu share an anion; the Se polyhedra share corners with one another and form isolated groups. All the bonds between cations and anions together form a three-dimensional network.

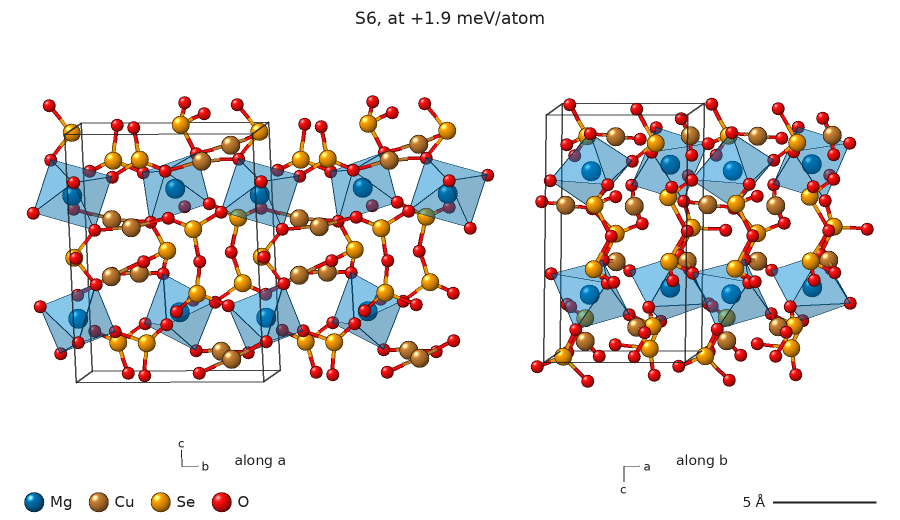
S6, at +1.9 meV/atom, seen along a (left) and along b (right), with its conventional cell outlined. Polyhedra are drawn round Mg.

S7, with 56 atoms in the cell that was calculated:
P1; a 6.870, b 9.106, c 12.199, α 89.6, β 89.5, γ 88.9
Mg 0.269 0.993 0.738
Mg 0.237 0.980 0.242
Mg 0.783 0.479 0.741
Mg 0.748 0.487 0.243
Cu 0.590 0.158 0.364
Cu 0.726 0.786 0.063
Cu 0.643 0.155 0.619
Cu 0.938 0.803 0.859
Cu 0.451 0.668 0.857
Cu 0.290 0.276 0.557
Cu 0.078 0.306 0.357
Cu 0.218 0.694 0.054
Se 0.187 0.635 0.366
Se 0.339 0.337 0.862
Se 0.699 0.825 0.618
Se 0.825 0.152 0.131
Se 0.840 0.140 0.871
Se 0.199 0.647 0.628
Se 0.329 0.323 0.125
Se 0.684 0.831 0.361
Se 0.891 0.498 0.991
Se 0.085 0.006 0.491
Se 0.391 0.978 0.989
Se 0.642 0.459 0.495
O 0.399 0.446 0.505
O 0.633 0.960 0.007
O 0.849 0.049 0.495
O 0.132 0.521 0.998
O 0.054 0.525 0.684
O 0.998 0.007 0.825
O 0.520 0.960 0.320
O 0.485 0.433 0.182
O 0.024 0.511 0.323
O 0.958 0.020 0.186
O 0.552 0.960 0.668
O 0.501 0.462 0.817
O 0.129 0.806 0.685
O 0.912 0.290 0.807
O 0.616 0.680 0.299
O 0.381 0.157 0.176
O 0.690 0.351 0.384
O 0.835 0.610 0.882
O 0.173 0.104 0.600
O 0.312 0.872 0.096
O 0.907 0.307 0.185
O 0.120 0.787 0.302
O 0.404 0.184 0.797
O 0.633 0.676 0.686
O 0.564 0.792 0.494
O 0.461 0.300 0.991
O 0.066 0.670 0.497
O 0.962 0.168 0.999
O 0.715 0.357 0.604
O 0.818 0.600 0.101
O 0.166 0.109 0.382
O 0.358 0.867 0.878
Mg has 6 O at 2.03–2.18 Å; Cu has 2 or 3 O at 1.83–2.27 Å; Se has 3 O at 1.64–1.88 Å.
Volume 13.62 Å³/atom. Energy +2.0 meV/atom.
By those neighbours, no two Mg share an anion; no two Cu share an anion; the Se polyhedra share corners with one another and form isolated groups. All the bonds between cations and anions together form a three-dimensional network.

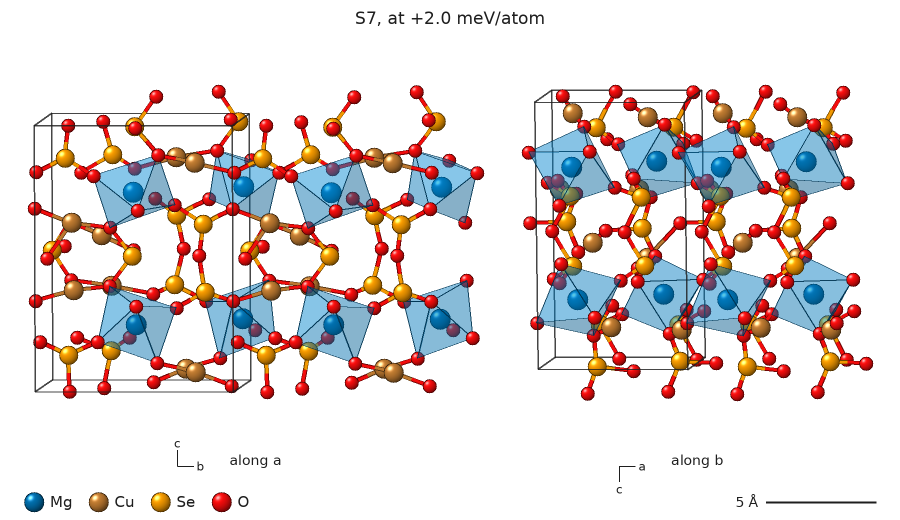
S7, at +2.0 meV/atom, seen along a (left) and along b (right), with its conventional cell outlined. Polyhedra are drawn round Mg.

S8, with 56 atoms in the cell that was calculated:
Pc; a 9.059, b 6.825, c 15.117, α 90.0, β 126.2, γ 90.0
Mg 2a 0.244 0.723 0.254
Mg 2a 0.751 0.756 0.751
Cu 2a 0.795 0.130 0.629
Cu 2a 0.545 0.928 0.874
Cu 2a 0.684 0.572 0.369
Cu 2a 0.861 0.223 0.071
Se 2a 0.300 0.692 0.642
Se 2a 0.467 0.810 0.128
Se 2a 0.216 0.174 0.371
Se 2a 0.029 0.324 0.882
Se 2a 0.520 0.429 0.003
Se 2a 0.979 0.868 0.005
O 2a 0.981 0.887 0.519
O 2a 0.571 0.336 0.503
O 2a 0.855 0.516 0.335
O 2a 0.227 0.445 0.198
O 2a 0.649 0.040 0.680
O 2a 0.298 0.991 0.827
O 2a 0.119 0.604 0.319
O 2a 0.512 0.387 0.197
O 2a 0.379 0.131 0.694
O 2a 0.000 0.891 0.809
O 2a 0.982 0.207 0.613
O 2a 0.726 0.337 0.113
O 2a 0.513 0.661 0.394
O 2a 0.760 0.833 0.892
O 2a 0.308 0.052 0.503
O 2a 0.186 0.554 0.511
Mg has 6 O at 2.04–2.15 Å; Cu has 2 or 3 O at 1.84–2.26 Å; Se has 3 O at 1.64–1.86 Å.
Volume 13.47 Å³/atom. Energy +2.0 meV/atom.
By those neighbours, no two Mg share an anion; no two Cu share an anion; the Se polyhedra share corners with one another and form isolated groups. All the bonds between cations and anions together form a three-dimensional network.

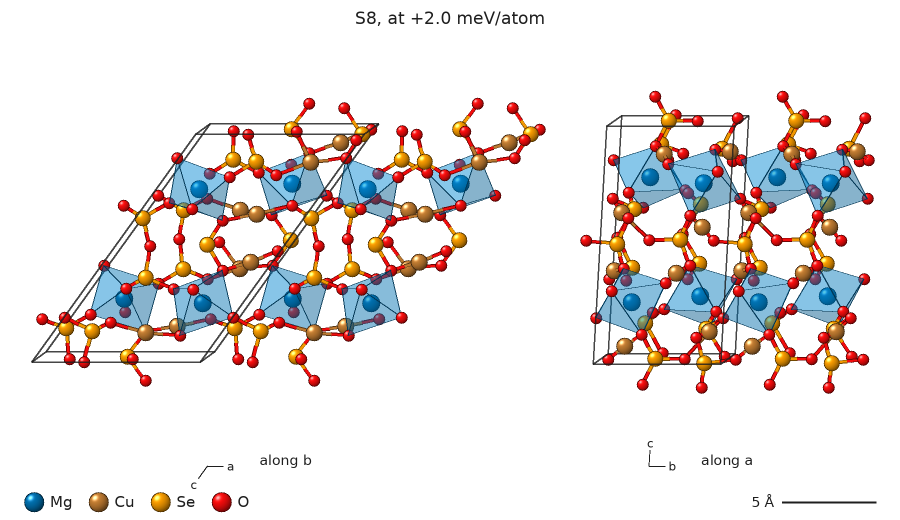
S8, at +2.0 meV/atom, seen along b (left) and along a (right), with its conventional cell outlined. Polyhedra are drawn round Mg.

S9, with 56 atoms in the cell that was calculated:
Pna21; a 6.902, b 9.163, c 12.186, α 90.0, β 90.0, γ 90.0
Mg 4a 0.019 0.495 0.249
Cu 4a 0.313 0.319 0.633
Cu 4a 0.966 0.797 0.930
Se 4a 0.919 0.848 0.625
Se 4a 0.432 0.666 0.363
Se 4a 0.634 0.988 0.999
O 4a 0.125 0.031 0.487
O 4a 0.865 0.676 0.306
O 4a 0.743 0.475 0.166
O 4a 0.059 0.615 0.890
O 4a 0.212 0.043 0.808
O 4a 0.913 0.375 0.608
O 4a 0.648 0.198 0.190
O 4a 0.300 0.690 0.495
Mg has 6 O at 2.04–2.16 Å; Cu has 2 O at 1.84–1.96 Å; Se has 3 O at 1.64–1.86 Å.
Volume 13.76 Å³/atom. Energy +2.5 meV/atom.
By those neighbours, no two Mg share an anion; no two Cu share an anion; the Se polyhedra share corners with one another and form isolated groups. All the bonds between cations and anions together form a three-dimensional network.

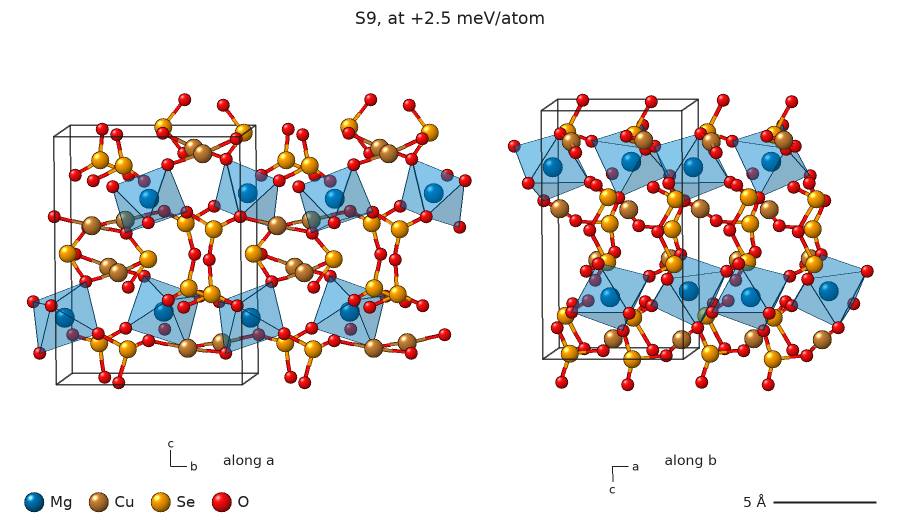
S9, at +2.5 meV/atom, seen along a (left) and along b (right), with its conventional cell outlined. Polyhedra are drawn round Mg.

S10, with 56 atoms in the cell that was calculated:
P1; a 6.860, b 9.071, c 12.180, α 91.1, β 90.4, γ 93.1
Mg 0.237 0.981 0.747
Mg 0.241 0.001 0.248
Mg 0.725 0.498 0.748
Mg 0.756 0.497 0.246
Cu 0.585 0.179 0.369
Cu 0.400 0.673 0.129
Cu 0.962 0.326 0.589
Cu 0.703 0.778 0.935
Cu 0.345 0.662 0.872
Cu 0.439 0.222 0.599
Cu 0.111 0.329 0.369
Cu 0.912 0.818 0.130
Se 0.181 0.665 0.365
Se 0.299 0.329 0.868
Se 0.677 0.849 0.638
Se 0.811 0.146 0.118
Se 0.805 0.147 0.852
Se 0.166 0.645 0.624
Se 0.314 0.341 0.125
Se 0.675 0.859 0.379
Se 0.907 0.510 0.998
Se 0.071 0.033 0.494
Se 0.359 0.969 0.998
Se 0.586 0.489 0.490
O 0.345 0.461 0.478
O 0.601 0.948 0.987
O 0.887 0.141 0.524
O 0.147 0.548 0.994
O 0.999 0.514 0.662
O 0.971 0.048 0.795
O 0.519 0.976 0.323
O 0.473 0.478 0.172
O 0.038 0.521 0.314
O 0.968 0.024 0.168
O 0.527 0.952 0.704
O 0.438 0.473 0.818
O 0.095 0.792 0.690
O 0.850 0.316 0.805
O 0.631 0.702 0.310
O 0.386 0.192 0.188
O 0.666 0.382 0.383
O 0.824 0.611 0.890
O 0.234 0.078 0.596
O 0.309 0.866 0.112
O 0.878 0.303 0.183
O 0.093 0.810 0.304
O 0.383 0.184 0.804
O 0.623 0.682 0.683
O 0.539 0.823 0.502
O 0.437 0.310 0.996
O 0.051 0.685 0.492
O 0.937 0.176 0.990
O 0.627 0.381 0.602
O 0.839 0.616 0.109
O 0.172 0.124 0.384
O 0.272 0.862 0.892
Mg has 6 O at 2.02–2.22 Å; Cu has 2 or 3 O at 1.83–2.25 Å (uncounted ones from 2.34); Se has 3 O at 1.63–1.91 Å.
Volume 13.51 Å³/atom. Energy +2.7 meV/atom.
By those neighbours, no two Mg share an anion; no two Cu share an anion; the Se polyhedra share corners with one another and form isolated groups. All the bonds between cations and anions together form a three-dimensional network.

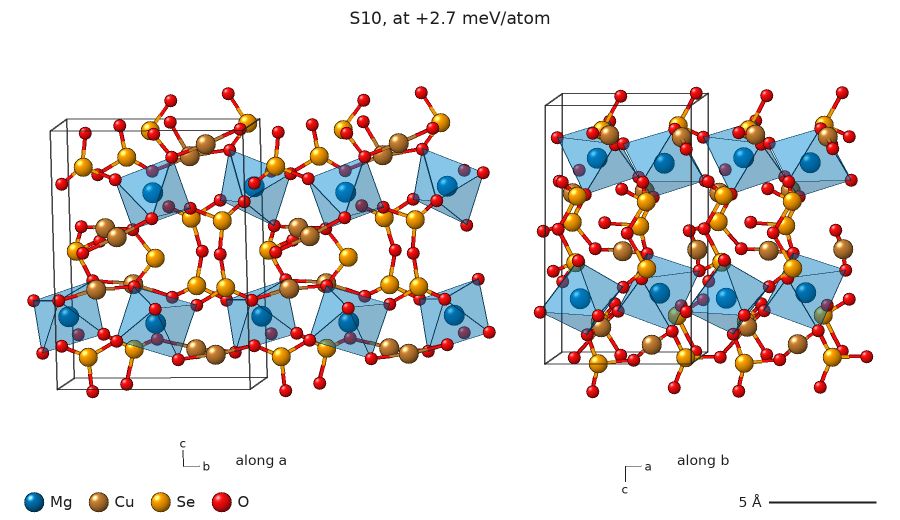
S10, at +2.7 meV/atom, seen along a (left) and along b (right), with its conventional cell outlined. Polyhedra are drawn round Mg.

S11, with 56 atoms in the cell that was calculated:
P1; a 6.979, b 9.123, c 12.077, α 91.6, β 90.6, γ 93.7
Mg 0.757 0.001 0.246
Mg 0.785 0.001 0.745
Mg 0.262 0.494 0.252
Mg 0.268 0.511 0.748
Cu 0.447 0.187 0.637
Cu 0.275 0.813 0.923
Cu 0.191 0.223 0.436
Cu 0.998 0.832 0.092
Cu 0.463 0.727 0.101
Cu 0.545 0.174 0.401
Cu 0.932 0.322 0.624
Cu 0.622 0.688 0.873
Se 0.845 0.644 0.612
Se 0.699 0.355 0.145
Se 0.328 0.845 0.365
Se 0.198 0.177 0.858
Se 0.191 0.154 0.124
Se 0.832 0.646 0.351
Se 0.698 0.368 0.884
Se 0.333 0.853 0.631
Se 0.090 0.534 0.999
Se 0.894 0.009 0.496
Se 0.633 0.002 0.991
Se 0.452 0.472 0.503
O 0.626 0.362 0.467
O 0.393 0.991 0.972
O 0.136 0.035 0.493
O 0.917 0.646 0.032
O 0.989 0.554 0.285
O 0.843 0.113 0.388
O 0.496 0.987 0.676
O 0.548 0.488 0.830
O 0.001 0.527 0.662
O 0.057 0.040 0.807
O 0.651 0.888 0.101
O 0.548 0.455 0.211
O 0.863 0.814 0.302
O 0.125 0.297 0.198
O 0.404 0.706 0.693
O 0.652 0.213 0.811
O 0.369 0.386 0.619
O 0.262 0.578 0.096
O 0.481 0.983 0.324
O 0.702 0.891 0.885
O 0.115 0.328 0.804
O 0.892 0.800 0.682
O 0.647 0.186 0.188
O 0.408 0.700 0.299
O 0.445 0.817 0.498
O 0.566 0.328 0.007
O 0.969 0.685 0.486
O 0.078 0.195 0.994
O 0.274 0.418 0.410
O 0.185 0.620 0.886
O 0.844 0.121 0.607
O 0.025 0.021 0.162
Mg has 6 O at 2.03–2.32 Å; Cu has 2 or 3 O at 1.85–2.20 Å; Se has 3 O at 1.63–1.90 Å.
Volume 13.70 Å³/atom. Energy +3.0 meV/atom.
By those neighbours, no two Mg share an anion; no two Cu share an anion; the Se polyhedra share corners with one another and form isolated groups. All the bonds between cations and anions together form a three-dimensional network.

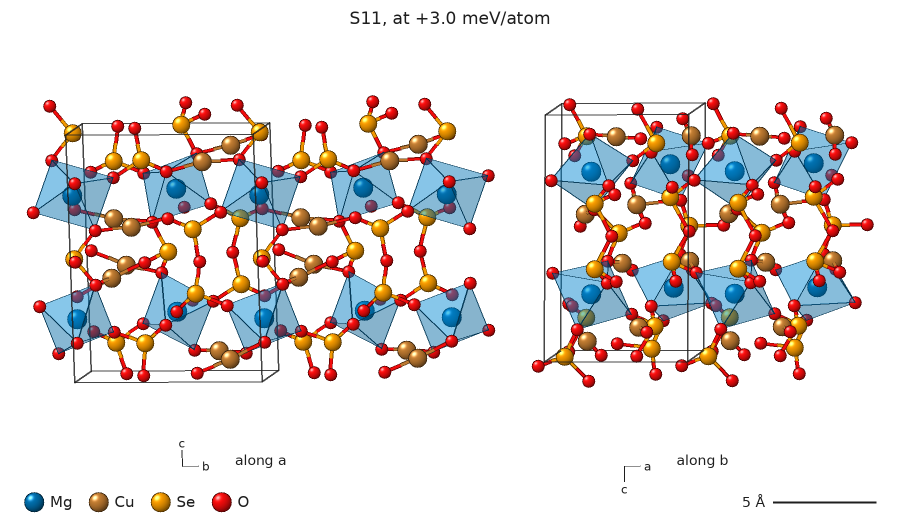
S11, at +3.0 meV/atom, seen along a (left) and along b (right), with its conventional cell outlined. Polyhedra are drawn round Mg.

S12, with 56 atoms in the cell that was calculated:
P1; a 8.292, b 8.593, c 13.094, α 102.8, β 97.1, γ 115.6
Mg 0.736 0.677 0.938
Mg 0.755 0.319 0.561
Mg 0.245 0.677 0.436
Mg 0.251 0.317 0.059
Cu 0.650 0.667 0.164
Cu 0.850 0.337 0.332
Cu 0.183 0.964 0.333
Cu 0.319 0.032 0.168
Cu 0.244 0.684 0.709
Cu 0.339 0.331 0.830
Cu 0.678 0.966 0.830
Cu 0.816 0.026 0.661
Se 0.438 0.028 0.657
Se 0.055 0.961 0.832
Se 0.019 0.515 0.159
Se 0.480 0.478 0.330
Se 0.620 0.292 0.010
Se 0.876 0.715 0.486
Se 0.941 0.034 0.168
Se 0.563 0.968 0.334
Se 0.530 0.523 0.667
Se 0.962 0.461 0.830
Se 0.132 0.272 0.514
Se 0.361 0.740 0.982
O 0.582 0.456 0.984
O 0.890 0.554 0.527
O 0.440 0.507 0.207
O 0.514 0.054 0.789
O 0.017 0.337 0.080
O 0.723 0.576 0.348
O 0.987 0.947 0.702
O 0.774 0.423 0.144
O 0.364 0.896 0.376
O 0.141 0.105 0.126
O 0.056 0.497 0.284
O 0.474 0.647 0.416
O 0.843 0.806 0.104
O 0.657 0.197 0.393
O 0.070 0.802 0.448
O 0.429 0.184 0.047
O 0.141 0.421 0.453
O 0.315 0.564 0.024
O 0.889 0.495 0.718
O 0.009 0.041 0.296
O 0.528 0.356 0.575
O 0.206 0.613 0.840
O 0.490 0.951 0.204
O 0.286 0.434 0.648
O 0.853 0.887 0.871
O 0.636 0.094 0.615
O 0.555 0.482 0.787
O 0.932 0.593 0.930
O 0.343 0.798 0.604
O 0.149 0.190 0.892
O 0.556 0.792 0.944
O 0.941 0.216 0.557
Mg has 6 O at 2.02–2.23 Å; Cu has 2 or 3 O at 1.88–2.31 Å (uncounted ones from 2.29); Se has 3 O at 1.63–1.89 Å.
Volume 14.19 Å³/atom. Energy +3.1 meV/atom.
By those neighbours, no two Mg share an anion; no two Cu share an anion; the Se polyhedra share corners with one another and form isolated groups. All the bonds between cations and anions together form a three-dimensional network.

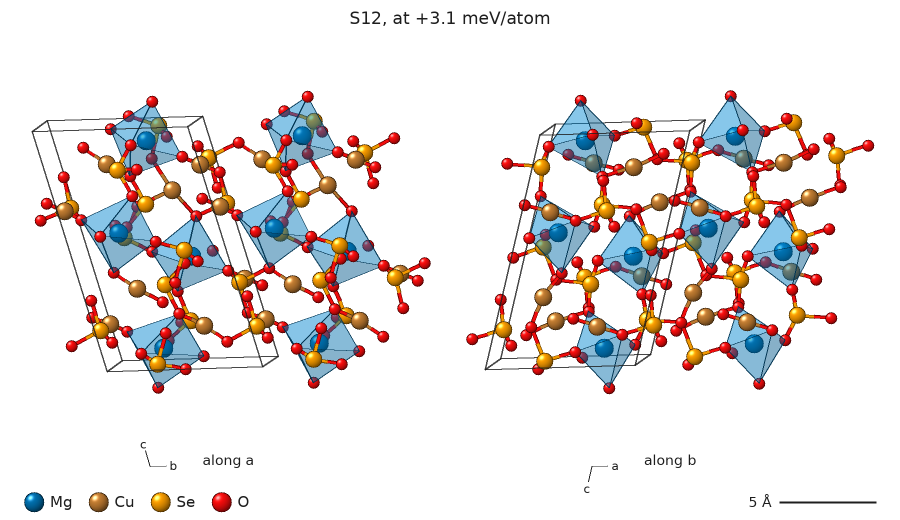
S12, at +3.1 meV/atom, seen along a (left) and along b (right), with its conventional cell outlined. Polyhedra are drawn round Mg.

S13, with 56 atoms in the cell that was calculated:
P1; a 6.896, b 9.109, c 12.128, α 91.0, β 90.2, γ 91.5
Mg 0.723 0.000 0.248
Mg 0.787 0.009 0.747
Mg 0.269 0.482 0.255
Mg 0.260 0.515 0.749
Cu 0.446 0.189 0.642
Cu 0.619 0.690 0.868
Cu 0.224 0.206 0.442
Cu 0.981 0.830 0.098
Cu 0.453 0.724 0.105
Cu 0.886 0.329 0.370
Cu 0.925 0.334 0.621
Cu 0.266 0.811 0.925
Se 0.835 0.661 0.619
Se 0.691 0.347 0.137
Se 0.313 0.835 0.367
Se 0.194 0.181 0.860
Se 0.178 0.144 0.125
Se 0.815 0.649 0.359
Se 0.696 0.368 0.881
Se 0.332 0.860 0.631
Se 0.084 0.533 0.005
Se 0.871 0.022 0.494
Se 0.624 0.997 0.990
Se 0.446 0.480 0.507
O 0.673 0.422 0.497
O 0.383 0.988 0.967
O 0.115 0.032 0.487
O 0.903 0.644 0.037
O 0.973 0.524 0.313
O 0.810 0.125 0.384
O 0.499 0.988 0.676
O 0.547 0.492 0.824
O 0.997 0.537 0.662
O 0.058 0.047 0.806
O 0.639 0.883 0.101
O 0.557 0.463 0.204
O 0.869 0.803 0.294
O 0.127 0.292 0.198
O 0.396 0.710 0.697
O 0.651 0.213 0.811
O 0.363 0.384 0.620
O 0.249 0.580 0.104
O 0.454 0.963 0.312
O 0.704 0.889 0.885
O 0.107 0.334 0.807
O 0.902 0.815 0.682
O 0.618 0.183 0.179
O 0.392 0.680 0.311
O 0.446 0.822 0.501
O 0.555 0.334 0.002
O 0.948 0.697 0.487
O 0.068 0.195 0.995
O 0.330 0.385 0.402
O 0.180 0.620 0.892
O 0.833 0.134 0.606
O 0.001 0.023 0.163
Mg has 6 O at 2.02–2.23 Å; Cu has 2 or 3 O at 1.83–2.30 Å; Se has 3 O at 1.64–1.88 Å.
Volume 13.60 Å³/atom. Energy +3.2 meV/atom.
By those neighbours, no two Mg share an anion; no two Cu share an anion; the Se polyhedra share corners with one another and form isolated groups. All the bonds between cations and anions together form a three-dimensional network.

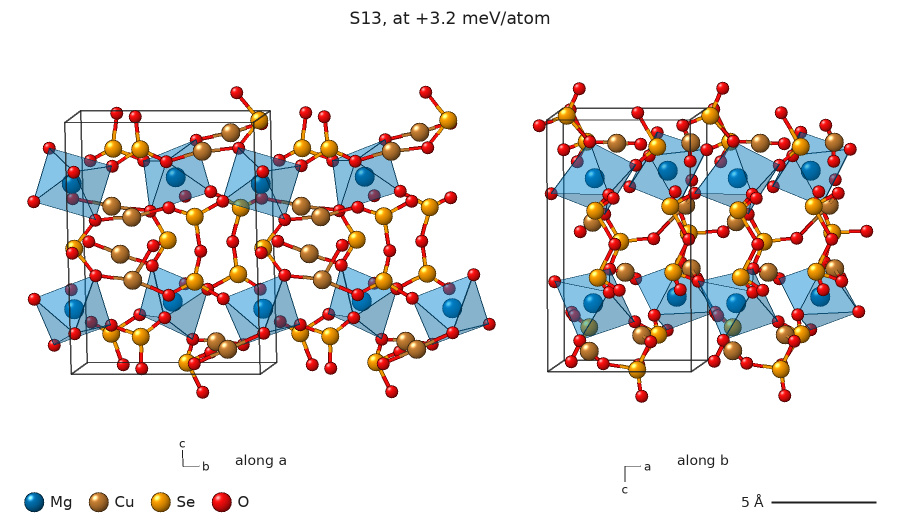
S13, at +3.2 meV/atom, seen along a (left) and along b (right), with its conventional cell outlined. Polyhedra are drawn round Mg.

S14, with 56 atoms in the cell that was calculated:
P1; a 6.869, b 9.109, c 12.172, α 91.0, β 90.6, γ 93.0
Mg 0.230 0.029 0.496
Mg 0.270 0.005 0.997
Mg 0.752 0.517 0.499
Mg 0.729 0.499 0.004
Cu 0.103 0.345 0.372
Cu 0.244 0.700 0.821
Cu 0.775 0.223 0.192
Cu 0.044 0.789 0.647
Cu 0.514 0.688 0.649
Cu 0.564 0.192 0.388
Cu 0.120 0.338 0.115
Cu 0.902 0.826 0.881
Se 0.181 0.666 0.116
Se 0.317 0.365 0.625
Se 0.679 0.870 0.386
Se 0.815 0.146 0.869
Se 0.807 0.166 0.611
Se 0.178 0.676 0.374
Se 0.316 0.333 0.887
Se 0.680 0.846 0.123
Se 0.875 0.517 0.757
Se 0.128 0.040 0.242
Se 0.421 0.983 0.743
Se 0.572 0.493 0.254
O 0.332 0.455 0.246
O 0.600 0.874 0.707
O 0.886 0.058 0.243
O 0.119 0.524 0.775
O 0.024 0.539 0.420
O 0.948 0.059 0.542
O 0.329 0.893 0.854
O 0.454 0.472 0.938
O 0.027 0.528 0.069
O 0.195 0.139 0.131
O 0.514 0.989 0.433
O 0.480 0.497 0.582
O 0.196 0.151 0.352
O 0.864 0.333 0.565
O 0.616 0.681 0.072
O 0.974 0.029 0.921
O 0.656 0.389 0.147
O 0.857 0.629 0.646
O 0.380 0.219 0.552
O 0.110 0.812 0.050
O 0.859 0.303 0.937
O 0.526 0.958 0.069
O 0.249 0.935 0.645
O 0.624 0.715 0.451
O 0.553 0.827 0.258
O 0.439 0.325 0.750
O 0.052 0.703 0.245
O 0.947 0.186 0.743
O 0.641 0.393 0.365
O 0.810 0.625 0.864
O 0.410 0.184 0.934
O 0.103 0.823 0.439
Mg has 6 O at 2.02–2.25 Å; Cu has 2 O at 1.84–1.96 Å; Se has 3 O at 1.64–1.88 Å.
Volume 13.58 Å³/atom. Energy +3.2 meV/atom.
By those neighbours, no two Mg share an anion; no two Cu share an anion; the Se polyhedra share corners with one another and form isolated groups. All the bonds between cations and anions together form a three-dimensional network.

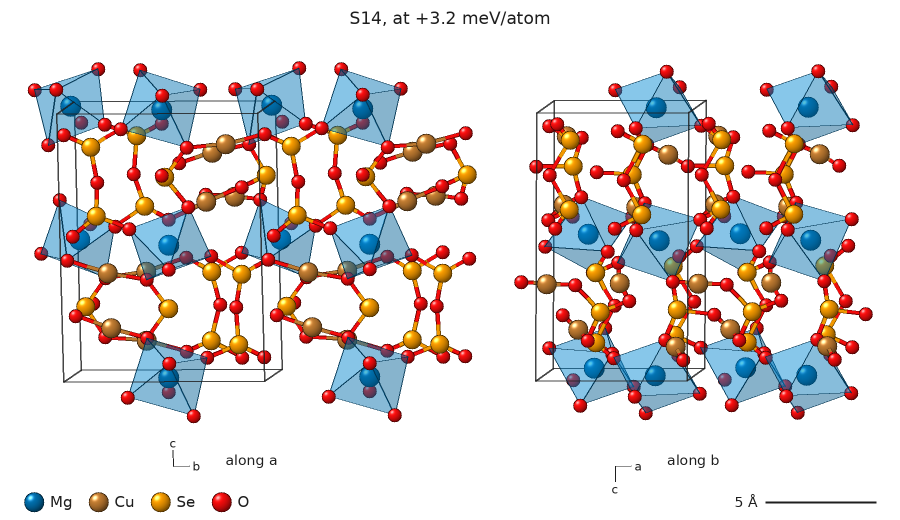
S14, at +3.2 meV/atom, seen along a (left) and along b (right), with its conventional cell outlined. Polyhedra are drawn round Mg.

S15, with 56 atoms in the cell that was calculated:
P1; a 6.837, b 9.140, c 12.193, α 89.0, β 89.7, γ 88.6
Mg 0.261 0.999 0.741
Mg 0.223 0.993 0.243
Mg 0.774 0.479 0.737
Mg 0.739 0.498 0.243
Cu 0.576 0.168 0.361
Cu 0.719 0.799 0.066
Cu 0.633 0.161 0.618
Cu 0.931 0.810 0.856
Cu 0.548 0.722 0.868
Cu 0.278 0.283 0.560
Cu 0.071 0.317 0.359
Cu 0.203 0.711 0.050
Se 0.176 0.646 0.370
Se 0.338 0.343 0.856
Se 0.691 0.832 0.615
Se 0.813 0.167 0.134
Se 0.833 0.147 0.873
Se 0.192 0.653 0.633
Se 0.322 0.337 0.119
Se 0.673 0.841 0.359
Se 0.882 0.508 0.991
Se 0.077 0.015 0.492
Se 0.378 0.993 0.993
Se 0.631 0.466 0.493
O 0.388 0.453 0.508
O 0.621 0.977 0.016
O 0.838 0.055 0.494
O 0.122 0.541 0.987
O 0.046 0.531 0.687
O 0.992 0.015 0.830
O 0.508 0.971 0.319
O 0.479 0.443 0.179
O 0.012 0.523 0.327
O 0.940 0.032 0.192
O 0.543 0.966 0.666
O 0.501 0.457 0.806
O 0.121 0.811 0.692
O 0.908 0.296 0.809
O 0.606 0.693 0.296
O 0.363 0.171 0.175
O 0.674 0.360 0.381
O 0.811 0.619 0.880
O 0.160 0.111 0.603
O 0.295 0.886 0.099
O 0.903 0.321 0.185
O 0.108 0.798 0.305
O 0.394 0.183 0.799
O 0.625 0.683 0.685
O 0.554 0.799 0.492
O 0.460 0.310 0.989
O 0.058 0.680 0.501
O 0.952 0.177 0.002
O 0.713 0.360 0.600
O 0.810 0.611 0.100
O 0.157 0.120 0.384
O 0.356 0.878 0.884
Mg has 6 O at 2.02–2.20 Å; Cu has 2 or 3 O at 1.84–2.27 Å (uncounted ones from 2.32); Se has 3 O at 1.64–1.86 Å.
Volume 13.60 Å³/atom. Energy +3.3 meV/atom.
By those neighbours, no two Mg share an anion; the Cu polyhedra share corners with one another and form isolated groups; the Se polyhedra share corners with one another and form isolated groups. All the bonds between cations and anions together form a three-dimensional network.

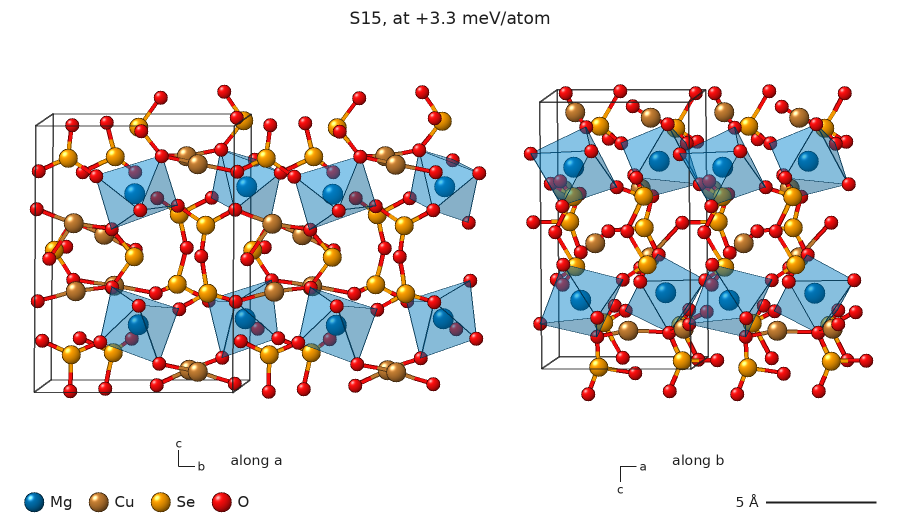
S15, at +3.3 meV/atom, seen along a (left) and along b (right), with its conventional cell outlined. Polyhedra are drawn round Mg.

S16, with 56 atoms in the cell that was calculated:
P-1; a 6.894, b 9.081, c 12.127, α 91.7, β 91.1, γ 94.0
Mg 1e 0.500 0.500 0.000
Mg 1h 0.500 0.500 0.500
Mg 1a 0.000 0.000 0.000
Mg 1b 0.000 0.000 0.500
Cu 2i 0.137 0.669 0.381
Cu 2i 0.340 0.181 0.624
Cu 2i 0.797 0.773 0.150
Cu 2i 0.731 0.332 0.841
Se 2i 0.570 0.139 0.365
Se 2i 0.439 0.856 0.896
Se 2i 0.065 0.346 0.120
Se 2i 0.936 0.665 0.619
Se 2i 0.829 0.038 0.744
Se 2i 0.655 0.505 0.256
O 2i 0.349 0.852 0.224
O 2i 0.104 0.465 0.736
O 2i 0.716 0.047 0.038
O 2i 0.607 0.613 0.145
O 2i 0.215 0.478 0.430
O 2i 0.275 0.977 0.580
O 2i 0.603 0.312 0.058
O 2i 0.860 0.798 0.949
O 2i 0.148 0.190 0.441
O 2i 0.383 0.703 0.566
O 2i 0.072 0.872 0.366
O 2i 0.997 0.082 0.846
O 2i 0.226 0.482 0.081
O 2i 0.417 0.386 0.637
O 2i 0.184 0.309 0.251
O 2i 0.298 0.825 0.759
Mg has 6 O at 2.04–2.19 Å; Cu has 2 O at 1.87–1.96 Å; Se has 3 O at 1.64–1.90 Å.
Volume 13.51 Å³/atom. Energy +3.3 meV/atom.
By those neighbours, no two Mg share an anion; no two Cu share an anion; the Se polyhedra share corners with one another and form isolated groups. All the bonds between cations and anions together form a three-dimensional network.

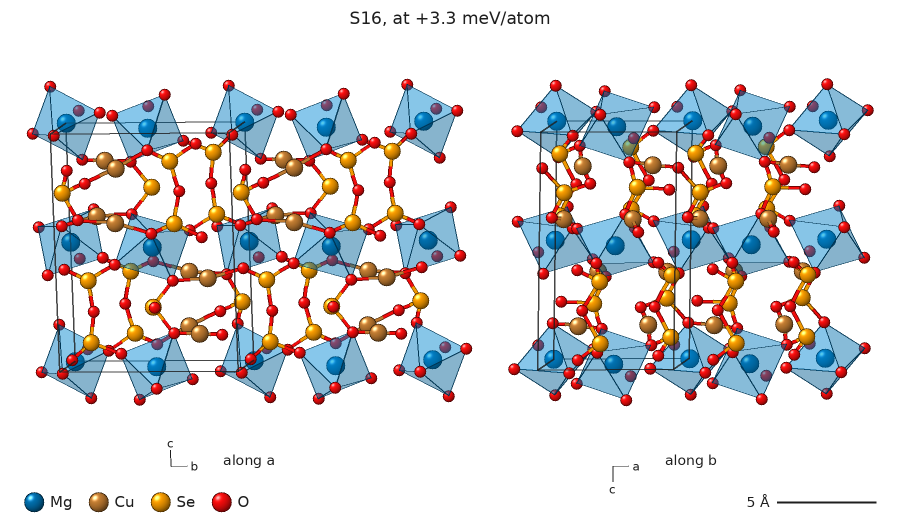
S16, at +3.3 meV/atom, seen along a (left) and along b (right), with its conventional cell outlined. Polyhedra are drawn round Mg.

S17, with 56 atoms in the cell that was calculated:
P1; a 6.927, b 9.124, c 12.142, α 90.8, β 90.9, γ 92.4
Mg 0.722 0.992 0.249
Mg 0.778 0.998 0.751
Mg 0.273 0.482 0.251
Mg 0.256 0.508 0.753
Cu 0.434 0.186 0.639
Cu 0.601 0.683 0.868
Cu 0.217 0.195 0.433
Cu 0.983 0.831 0.096
Cu 0.462 0.719 0.099
Cu 0.706 0.279 0.439
Cu 0.934 0.316 0.632
Cu 0.129 0.834 0.875
Se 0.837 0.650 0.621
Se 0.700 0.342 0.139
Se 0.321 0.822 0.363
Se 0.198 0.169 0.872
Se 0.186 0.140 0.133
Se 0.835 0.646 0.353
Se 0.693 0.364 0.880
Se 0.336 0.852 0.626
Se 0.092 0.537 0.999
Se 0.883 0.999 0.500
Se 0.603 0.988 0.990
Se 0.395 0.486 0.508
O 0.631 0.455 0.495
O 0.365 0.961 0.978
O 0.123 0.016 0.481
O 0.915 0.646 0.034
O 0.011 0.562 0.295
O 0.803 0.104 0.394
O 0.497 0.986 0.674
O 0.536 0.482 0.826
O 0.987 0.522 0.671
O 0.053 0.028 0.823
O 0.647 0.878 0.101
O 0.561 0.451 0.206
O 0.859 0.817 0.311
O 0.130 0.287 0.204
O 0.400 0.703 0.692
O 0.649 0.210 0.808
O 0.340 0.379 0.619
O 0.264 0.574 0.098
O 0.446 0.958 0.307
O 0.683 0.883 0.883
O 0.113 0.314 0.808
O 0.907 0.804 0.687
O 0.633 0.178 0.183
O 0.417 0.671 0.314
O 0.455 0.820 0.499
O 0.562 0.324 0.003
O 0.961 0.679 0.494
O 0.078 0.195 0.000
O 0.302 0.383 0.401
O 0.186 0.628 0.889
O 0.857 0.114 0.611
O 0.008 0.018 0.167
Mg has 6 O at 2.01–2.26 Å; Cu has 2 or 3 O at 1.83–2.31 Å (uncounted ones from 2.39); Se has 3 O at 1.63–1.93 Å.
Volume 13.69 Å³/atom. Energy +3.5 meV/atom.
By those neighbours, no two Mg share an anion; no two Cu share an anion; the Se polyhedra share corners with one another and form isolated groups. All the bonds between cations and anions together form a three-dimensional network.

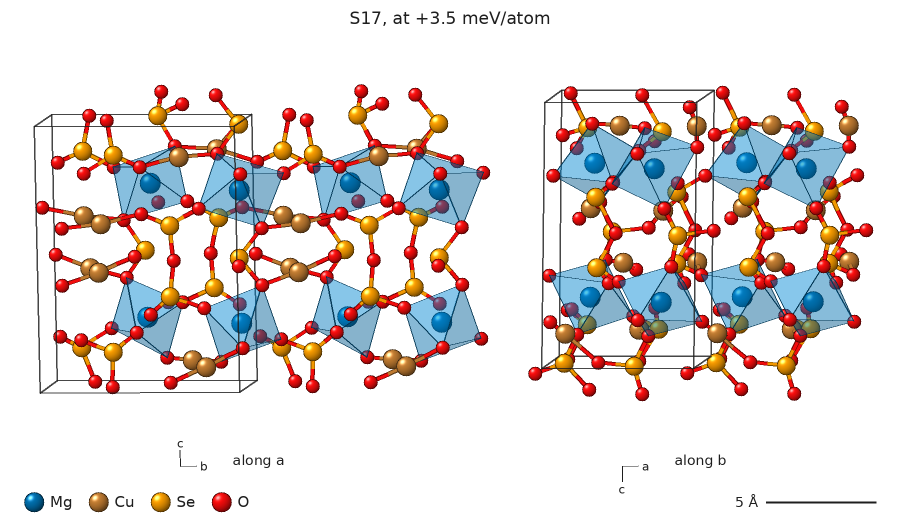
S17, at +3.5 meV/atom, seen along a (left) and along b (right), with its conventional cell outlined. Polyhedra are drawn round Mg.

S18, with 56 atoms in the cell that was calculated:
P1; a 6.883, b 9.120, c 12.212, α 90.3, β 90.1, γ 91.2
Mg 0.239 0.996 0.752
Mg 0.247 0.988 0.251
Mg 0.758 0.499 0.756
Mg 0.745 0.493 0.251
Cu 0.575 0.176 0.370
Cu 0.713 0.783 0.944
Cu 0.791 0.207 0.567
Cu 0.397 0.665 0.130
Cu 0.368 0.663 0.874
Cu 0.285 0.293 0.568
Cu 0.078 0.308 0.365
Cu 0.916 0.812 0.141
Se 0.174 0.644 0.377
Se 0.312 0.336 0.871
Se 0.672 0.838 0.641
Se 0.814 0.141 0.129
Se 0.813 0.154 0.866
Se 0.174 0.663 0.638
Se 0.318 0.335 0.128
Se 0.673 0.842 0.378
Se 0.922 0.512 0.007
Se 0.113 0.004 0.498
Se 0.362 0.967 0.000
Se 0.618 0.488 0.502
O 0.376 0.469 0.515
O 0.605 0.953 0.993
O 0.873 0.033 0.509
O 0.158 0.557 0.003
O 0.033 0.537 0.693
O 0.972 0.043 0.813
O 0.521 0.972 0.328
O 0.471 0.468 0.176
O 0.022 0.510 0.327
O 0.970 0.014 0.178
O 0.512 0.944 0.697
O 0.461 0.471 0.827
O 0.093 0.822 0.682
O 0.874 0.318 0.819
O 0.608 0.689 0.311
O 0.385 0.186 0.195
O 0.659 0.376 0.391
O 0.829 0.612 0.901
O 0.196 0.108 0.605
O 0.314 0.863 0.114
O 0.877 0.292 0.199
O 0.106 0.794 0.310
O 0.384 0.188 0.807
O 0.619 0.672 0.689
O 0.544 0.811 0.503
O 0.443 0.301 0.002
O 0.044 0.673 0.501
O 0.940 0.175 0.005
O 0.691 0.384 0.609
O 0.843 0.612 0.118
O 0.168 0.113 0.387
O 0.288 0.862 0.893
Mg has 6 O at 2.01–2.23 Å; Cu has 2 O at 1.83–1.96 Å; Se has 3 O at 1.63–1.92 Å.
Volume 13.69 Å³/atom. Energy +3.6 meV/atom.
By those neighbours, no two Mg share an anion; no two Cu share an anion; the Se polyhedra share corners with one another and form isolated groups. All the bonds between cations and anions together form a three-dimensional network.

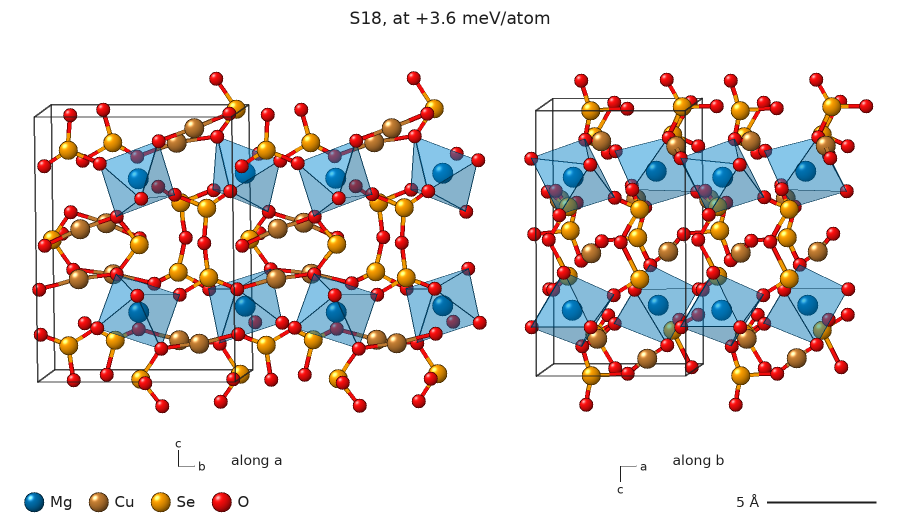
S18, at +3.6 meV/atom, seen along a (left) and along b (right), with its conventional cell outlined. Polyhedra are drawn round Mg.

S19, with 56 atoms in the cell that was calculated:
P1; a 6.792, b 9.034, c 12.224, α 89.7, β 90.0, γ 88.7
Mg 0.786 0.998 0.255
Mg 0.757 0.000 0.751
Mg 0.269 0.503 0.253
Mg 0.257 0.494 0.752
Cu 0.402 0.169 0.629
Cu 0.605 0.672 0.876
Cu 0.920 0.325 0.374
Cu 0.296 0.789 0.068
Cu 0.649 0.669 0.131
Cu 0.436 0.174 0.372
Cu 0.898 0.326 0.635
Cu 0.089 0.818 0.868
Se 0.823 0.655 0.633
Se 0.705 0.340 0.130
Se 0.332 0.851 0.371
Se 0.196 0.147 0.879
Se 0.206 0.159 0.140
Se 0.833 0.655 0.378
Se 0.692 0.341 0.876
Se 0.322 0.844 0.629
Se 0.092 0.516 0.001
Se 0.926 0.029 0.505
Se 0.650 0.976 0.006
Se 0.423 0.474 0.503
O 0.665 0.438 0.508
O 0.404 0.960 0.015
O 0.162 0.076 0.505
O 0.852 0.561 0.004
O 0.990 0.523 0.331
O 0.061 0.038 0.197
O 0.476 0.971 0.680
O 0.536 0.475 0.828
O 0.971 0.520 0.685
O 0.036 0.022 0.829
O 0.497 0.973 0.325
O 0.558 0.476 0.182
O 0.910 0.806 0.317
O 0.134 0.322 0.190
O 0.387 0.689 0.693
O 0.620 0.189 0.815
O 0.338 0.374 0.613
O 0.180 0.615 0.110
O 0.836 0.129 0.396
O 0.696 0.869 0.893
O 0.129 0.302 0.815
O 0.897 0.806 0.697
O 0.636 0.188 0.194
O 0.395 0.696 0.309
O 0.458 0.813 0.502
O 0.564 0.312 0.005
O 0.961 0.682 0.508
O 0.068 0.176 0.006
O 0.353 0.374 0.391
O 0.171 0.618 0.891
O 0.834 0.125 0.616
O 0.725 0.872 0.114
Mg has 6 O at 2.04–2.16 Å; Cu has 2 or 3 O at 1.83–2.29 Å; Se has 3 O at 1.64–1.88 Å.
Volume 13.39 Å³/atom. Energy +3.6 meV/atom.
By those neighbours, no two Mg share an anion; no two Cu share an anion; the Se polyhedra share corners with one another and form isolated groups. All the bonds between cations and anions together form a three-dimensional network.

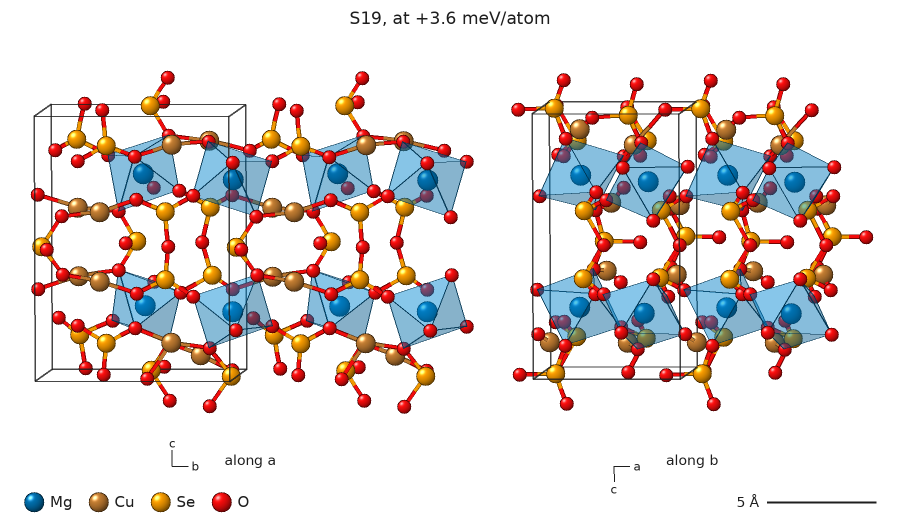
S19, at +3.6 meV/atom, seen along a (left) and along b (right), with its conventional cell outlined. Polyhedra are drawn round Mg.

S20, with 56 atoms in the cell that was calculated:
P21; a 6.846, b 9.071, c 12.211, α 90.0, β 90.3, γ 90.0
Mg 2a 0.750 0.014 0.001
Mg 2a 0.765 0.004 0.496
Cu 2a 0.597 0.339 0.875
Cu 2a 0.721 0.716 0.310
Cu 2a 0.919 0.693 0.111
Cu 2a 0.622 0.337 0.621
Se 2a 0.686 0.663 0.619
Se 2a 0.816 0.361 0.123
Se 2a 0.320 0.167 0.124
Se 2a 0.816 0.346 0.384
Se 2a 0.366 0.531 0.253
Se 2a 0.930 0.990 0.245
O 2a 0.836 0.438 0.751
O 2a 0.389 0.044 0.741
O 2a 0.524 0.537 0.924
O 2a 0.832 0.892 0.352
O 2a 0.964 0.468 0.438
O 2a 0.532 0.532 0.571
O 2a 0.698 0.134 0.637
O 2a 0.030 0.991 0.928
O 2a 0.616 0.820 0.940
O 2a 0.110 0.685 0.569
O 2a 0.318 0.639 0.141
O 2a 0.621 0.814 0.554
O 2a 0.884 0.209 0.057
O 2a 0.054 0.832 0.752
O 2a 0.553 0.700 0.747
O 2a 0.157 0.391 0.866
Mg has 6 O at 2.02–2.20 Å; Cu has 2 O at 1.84–1.97 Å; Se has 3 O at 1.64–1.89 Å.
Volume 13.54 Å³/atom. Energy +3.6 meV/atom.

S21, with 56 atoms in the cell that was calculated:
P1; a 6.864, b 9.043, c 12.191, α 90.7, β 90.8, γ 93.2
Mg 0.770 0.981 0.254
Mg 0.782 0.998 0.752
Mg 0.290 0.472 0.255
Mg 0.251 0.489 0.755
Cu 0.394 0.158 0.636
Cu 0.602 0.671 0.872
Cu 0.955 0.305 0.368
Cu 0.000 0.813 0.098
Cu 0.478 0.711 0.106
Cu 0.420 0.155 0.380
Cu 0.743 0.274 0.565
Cu 0.135 0.819 0.877
Se 0.838 0.649 0.634
Se 0.716 0.337 0.141
Se 0.342 0.823 0.378
Se 0.210 0.156 0.875
Se 0.209 0.133 0.133
Se 0.841 0.628 0.371
Se 0.705 0.352 0.882
Se 0.339 0.828 0.634
Se 0.107 0.523 0.005
Se 0.945 0.002 0.501
Se 0.621 0.979 0.996
Se 0.390 0.459 0.510
O 0.633 0.440 0.513
O 0.380 0.951 0.989
O 0.185 0.041 0.507
O 0.920 0.628 0.034
O 0.006 0.510 0.323
O 0.046 0.999 0.174
O 0.488 0.969 0.684
O 0.541 0.466 0.830
O 0.988 0.535 0.690
O 0.062 0.014 0.827
O 0.495 0.961 0.331
O 0.571 0.441 0.209
O 0.897 0.785 0.307
O 0.266 0.572 0.109
O 0.412 0.679 0.698
O 0.660 0.194 0.816
O 0.318 0.358 0.620
O 0.418 0.674 0.315
O 0.875 0.104 0.390
O 0.693 0.872 0.888
O 0.117 0.301 0.818
O 0.905 0.815 0.686
O 0.664 0.169 0.188
O 0.326 0.348 0.400
O 0.470 0.799 0.507
O 0.575 0.314 0.009
O 0.968 0.668 0.500
O 0.087 0.175 0.006
O 0.140 0.280 0.202
O 0.207 0.617 0.896
O 0.865 0.107 0.609
O 0.669 0.869 0.108
Mg has 6 O at 2.03–2.19 Å; Cu has 2 O at 1.83–1.96 Å; Se has 3 O at 1.64–1.88 Å.
Volume 13.49 Å³/atom. Energy +3.7 meV/atom.

S22, with 56 atoms in the cell that was calculated:
P1; a 6.870, b 9.111, c 12.158, α 91.6, β 90.6, γ 91.7
Mg 0.761 0.005 0.243
Mg 0.782 0.015 0.743
Mg 0.287 0.494 0.247
Mg 0.267 0.512 0.742
Cu 0.937 0.332 0.363
Cu 0.280 0.812 0.920
Cu 0.248 0.213 0.564
Cu 0.001 0.833 0.090
Cu 0.470 0.730 0.100
Cu 0.431 0.184 0.360
Cu 0.900 0.340 0.616
Cu 0.629 0.691 0.865
Se 0.840 0.667 0.614
Se 0.709 0.355 0.134
Se 0.337 0.849 0.371
Se 0.207 0.179 0.851
Se 0.197 0.152 0.115
Se 0.840 0.654 0.355
Se 0.707 0.369 0.879
Se 0.344 0.854 0.635
Se 0.100 0.536 0.998
Se 0.895 0.027 0.492
Se 0.639 0.000 0.989
Se 0.455 0.482 0.495
O 0.683 0.427 0.490
O 0.397 0.989 0.965
O 0.140 0.041 0.504
O 0.918 0.646 0.033
O 0.002 0.530 0.310
O 0.855 0.131 0.380
O 0.502 0.975 0.686
O 0.556 0.490 0.824
O 0.989 0.540 0.662
O 0.063 0.048 0.799
O 0.655 0.890 0.101
O 0.576 0.473 0.202
O 0.896 0.808 0.291
O 0.142 0.301 0.189
O 0.409 0.696 0.689
O 0.661 0.212 0.812
O 0.362 0.393 0.606
O 0.268 0.585 0.097
O 0.489 0.983 0.322
O 0.720 0.891 0.885
O 0.122 0.333 0.800
O 0.907 0.821 0.679
O 0.641 0.193 0.184
O 0.410 0.701 0.302
O 0.466 0.825 0.498
O 0.569 0.335 0.003
O 0.969 0.699 0.485
O 0.082 0.197 0.988
O 0.348 0.379 0.388
O 0.191 0.622 0.885
O 0.829 0.135 0.600
O 0.025 0.027 0.155
Mg has 6 O at 2.04–2.23 Å; Cu has 2 or 3 O at 1.84–2.30 Å; Se has 3 O at 1.64–1.89 Å.
Volume 13.58 Å³/atom. Energy +3.8 meV/atom.

S23, with 28 atoms in the cell that was calculated:
P1; a 7.303, b 8.061, c 8.503, α 66.3, β 66.4, γ 64.7
Mg 0.007 0.800 0.303
Mg 0.004 0.213 0.658
Cu 0.846 0.497 0.310
Cu 0.287 0.453 0.681
Cu 0.471 0.843 0.013
Cu 0.559 0.156 0.949
Se 0.943 0.780 0.941
Se 0.085 0.217 0.018
Se 0.334 0.859 0.448
Se 0.695 0.135 0.491
Se 0.614 0.633 0.720
Se 0.342 0.384 0.290
O 0.768 0.725 0.535
O 0.314 0.609 0.175
O 0.860 0.243 0.469
O 0.761 0.719 0.925
O 0.270 0.008 0.564
O 0.502 0.361 0.423
O 0.268 0.276 0.040
O 0.431 0.635 0.611
O 0.177 0.974 0.086
O 0.854 0.024 0.870
O 0.117 0.815 0.483
O 0.780 0.071 0.308
O 0.870 0.744 0.167
O 0.163 0.252 0.792
O 0.113 0.419 0.446
O 0.726 0.399 0.775
Mg has 6 O at 2.05–2.25 Å; Cu has 2 O at 1.89–1.93 Å; Se has 3 O at 1.63–1.90 Å.
Volume 14.22 Å³/atom. Energy +3.8 meV/atom.

S99, with 28 atoms in the cell that was calculated:
P-1; a 6.685, b 8.430, c 8.522, α 115.8, β 105.4, γ 96.3
Mg 2i 0.140 0.248 0.312
Cu 2i 0.688 0.013 0.979
Cu 2i 0.316 0.646 0.356
Se 2i 0.643 0.355 0.280
Se 2i 0.686 0.894 0.358
Se 2i 0.963 0.757 0.110
O 2i 0.056 0.968 0.155
O 2i 0.569 0.794 0.739
O 2i 0.800 0.775 0.450
O 2i 0.302 0.232 0.875
O 2i 0.578 0.185 0.710
O 2i 0.244 0.524 0.484
O 2i 0.806 0.212 0.231
O 2i 0.114 0.359 0.119
Mg has 6 O at 2.05–2.20 Å; Cu has 2 O at 1.88–1.94 Å; Se has 3 O at 1.65–1.82 Å.
Volume 14.38 Å³/atom. Energy +10.9 meV/atom.
By those neighbours, no two Mg share an anion; no two Cu share an anion; the Se polyhedra share corners with one another and form isolated groups. All the bonds between cations and anions together form a three-dimensional network.

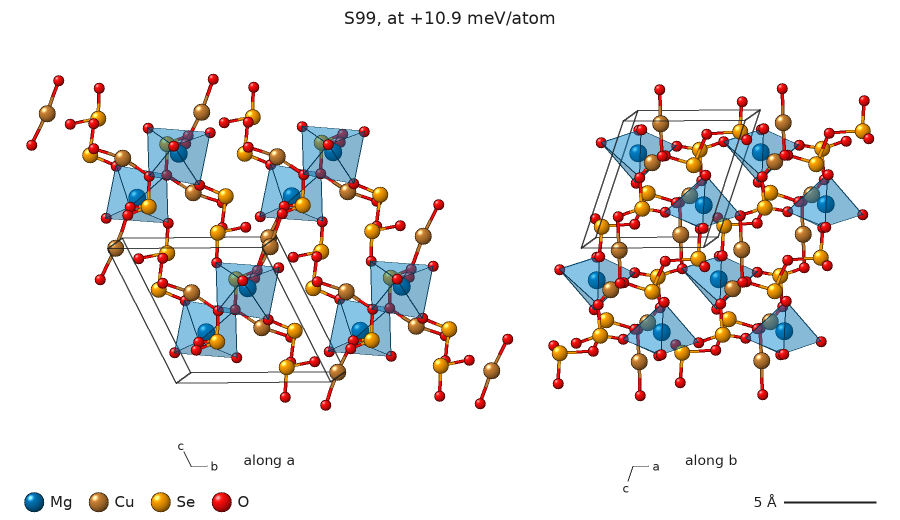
S99, at +10.9 meV/atom, seen along a (left) and along b (right), with its conventional cell outlined. Polyhedra are drawn round Mg.

The lowest state's formation energy from the elements is -1.118 eV per atom. It lies at +73.2 meV/atom against the lowest mixture of the competing phases that were tried. At 0 K in this potential, MgCu2Se3O8 is unstable against decomposition into Cu3Se2, CuSeO3, CuSe2 and MgSeO3. In this potential, at 100, 200 and 300 K MgCu2Se3O8 is unstable, and would split into Cu3Se2, CuSe2, CuSeO3 and MgSeO3; at 450 and 600 K it is unstable, and would split into CuSe, CuSeO3 and MgSeO3; at 750 K it is unstable, and would split into Cu9Se5, CuSeO3, MgSeO3 and SeO2 gas; at 900 K it is unstable, and would split into Cu2O, MgSeO3 and SeO2 gas.
